# Adsorption of small molecules: Ba3Sr2PbSe6O18, polymorph F1

The nominal charges in Ba3Sr2PbSe6O18 are Ba +2, Sr +2, Pb +2, Se +4 and O -2.

## Set-up

The slabs are cut from F1-1, the ordering of polymorph F1 that stands for the most weight at 300 K, 42%. Its indices are those of the surface energies.

The adsorption energy is E = E_both − E_slab − E_molecule, which is negative where the molecule binds. It bears on how the crystal takes to air, and on its use as a sensor or a catalyst.

The face is (010), on its best cut. It is the upper side of the (010) slab, whose other side differs and isn't searched. It is in a slab of 60 atoms whose surface cell is 8.67 by 11.11 Å at 87.6°, with one molecule in it. The sites are searched in PET-MAD, an open machine-learned potential trained on r²SCAN, with the D3 dispersion correction added. In each try the molecule is turned at random, lowered at a random place until it touches, and relaxed together with 27 of the slab's atoms. Those over 4 Å under the top are held. Water is also started split, as OH and H. A molecule counts as split if its own bonds have changed. After each try the molecule is taken away and the face relaxed again. If that lies over 0.05 eV under the clean face, the molecule has also set off a change of the face, and E_slab is the changed face's energy. A try doesn't count if it gains over 6 eV, if it only swaps an H with the slab, or if the molecule or a piece of it ends over 4.5 Å from the slab.

## The search

PET-MAD returned −389.6757 eV for the clean slab, and the following for the molecules alone.

| Molecule | Energy (eV) | Bonds (Å) |
| --- | --- | --- |
| H₂O | −15.3019 | O–H 0.96, O–H 0.96 |
| CO₂ | −24.7570 | C–O 1.16, C–O 1.16 |
| CO | −16.0395 | O–C 1.13 |
| NH₃ | −20.7768 | N–H 1.01, N–H 1.01, N–H 1.01 |

### H₂O

The contacts are the shortest distance from each of the molecule's elements to the slab, and name the molecule's atom first. The height is its mean above the face's outermost atom.

| Started | Ended | Energy (eV) | E_slab (eV) | Adsorption energy (eV) | Its bonds (Å) | Closest contacts (Å) | Height (Å) | Face's largest move (Å) | Counts |
| --- | --- | --- | --- | --- | --- | --- | --- | --- | --- |
| whole | whole | −405.7701 | −389.6757 | −0.792 | O–H 0.96, O–H 0.98 | H–O 1.72, O–Sr 2.59 | 0.83 | 0.35 | yes |
| whole | whole | −405.7344 | −389.6757 | −0.757 | O–H 0.96, O–H 0.98 | H–O 1.81, O–O 2.70 | 1.39 | 0.11 | yes |
| whole | whole | −405.7290 | −389.6757 | −0.751 | O–H 0.96, O–H 0.99 | H–O 1.75, O–O 2.63 | 1.53 | 0.09 | yes |
| split | whole | −405.7289 | −389.6757 | −0.751 | O–H 0.96, O–H 0.99 | H–O 1.74, O–O 2.62 | 1.58 | 0.11 | yes |
| split | whole | −405.7288 | −389.6757 | −0.751 | O–H 0.96, O–H 0.99 | H–O 1.75, O–O 2.63 | 1.55 | 0.12 | yes |
| whole | whole | −405.7251 | −389.6757 | −0.747 | O–H 0.96, O–H 0.99 | H–O 1.73, O–O 2.61 | 1.60 | 0.11 | yes |
| whole | whole | −405.6719 | −389.6757 | −0.694 | O–H 0.96, O–H 0.98 | H–O 1.79, O–O 2.69 | 1.85 | 0.11 | yes |
| split | whole | −405.6628 | −389.6757 | −0.685 | O–H 0.96, O–H 0.98 | H–O 1.75, O–O 2.62 | 1.56 | 0.10 | yes |
| whole | whole | −405.6610 | −389.6757 | −0.683 | O–H 0.96, O–H 0.98 | H–O 1.71, O–O 2.58 | 1.25 | 0.10 | yes |
| whole | whole | −405.6608 | −389.6757 | −0.683 | O–H 0.96, O–H 0.98 | H–O 1.75, O–O 2.66 | 1.27 | 0.25 | yes |
| whole | whole | −405.6474 | −389.6757 | −0.670 | O–H 0.96, O–H 0.98 | H–O 1.76, O–O 2.63 | 1.39 | 0.13 | yes |
| whole | whole | −405.6278 | −389.6757 | −0.650 | O–H 0.96, O–H 0.98 | H–O 1.81, O–Sr 2.56 | 1.21 | 0.18 | yes |
| split | whole | −405.5607 | −389.6757 | −0.583 | O–H 0.96, O–H 0.98 | H–O 1.76, O–O 2.66 | 1.45 | 0.14 | yes |
| split | whole | −405.5555 | −389.6757 | −0.578 | O–H 0.96, O–H 0.98 | H–O 1.78, O–O 2.66 | 1.51 | 0.13 | yes |
| whole | whole | −405.5501 | −389.6757 | −0.572 | O–H 0.96, O–H 0.99 | H–O 1.73, O–O 2.67 | 1.47 | 0.22 | yes |
| split | whole | −405.5365 | −389.6757 | −0.559 | O–H 0.96, O–H 0.98 | H–O 1.85, O–Pb 2.72 | 1.25 | 0.19 | yes |
| whole | whole | −405.5354 | −389.6757 | −0.558 | O–H 0.96, O–H 0.98 | H–O 1.86, O–Pb 2.73 | 1.26 | 0.18 | yes |
| whole | whole | −405.5324 | −389.6757 | −0.555 | O–H 0.96, O–H 0.98 | H–O 1.78, O–O 2.69 | 1.28 | 0.21 | yes |
| whole | whole | −405.5225 | −389.6757 | −0.545 | O–H 0.96, O–H 0.98 | H–O 1.98, O–O 2.89 | 1.46 | 0.54 | yes |
| split | whole | −405.5106 | −389.6757 | −0.533 | O–H 0.96, O–H 0.98 | H–O 1.91, O–O 2.84 | 1.52 | 0.51 | yes |
| split | whole | −405.4205 | −389.6757 | −0.443 | O–H 0.96, O–H 0.98 | H–O 1.83, O–O 2.74 | 1.81 | 0.16 | yes |
| whole | whole | −405.2595 | −389.6757 | −0.282 | O–H 0.96, O–H 0.96 | O–Pb 2.78, H–O 3.23 | 2.13 | 0.08 | yes |
| split | split | −404.4821 | −389.6757 | 0.496 | O–H 0.96 | H–O 0.99, O–Pb 2.34 | 0.27 | 1.03 | yes |
| split | split | −404.2777 | −389.6757 | 0.700 | O–H 0.96 | H–O 0.98, O–Se 2.36 | 0.97 | 0.51 | yes, though still falling |
| split | split | −404.1780 | −389.6757 | 0.800 | O–H 0.96 | H–O 0.97, O–Pb 2.21 | 0.80 | 1.00 | yes |
| split | split | −402.3874 | −389.6757 | 2.590 | O–H 0.96 | H–Se 1.49, O–Se 2.32 | 0.33 | 0.63 | yes, though still falling |
| split | split | −401.1868 | −389.6757 | 3.791 | O–H 0.98 | O–O 1.47, H–Se 1.50 | 0.70 | 0.90 | yes |
| split | split | −399.7402 | −389.6757 | 5.237 | O–H 1.01 | O–Ba 2.46, H–O 2.47 | 1.59 | 0.14 | yes, though still falling |

### CO₂

| Started | Ended | Energy (eV) | E_slab (eV) | Adsorption energy (eV) | Its bonds (Å) | Closest contacts (Å) | Height (Å) | Face's largest move (Å) | Counts |
| --- | --- | --- | --- | --- | --- | --- | --- | --- | --- |
| whole | whole | −415.0140 | −389.6757 | −0.581 | C–O 1.16, C–O 1.16 | C–O 2.69, O–O 2.94 | 1.69 | 0.08 | yes |
| whole | whole | −414.9996 | −389.6757 | −0.567 | C–O 1.15, C–O 1.17 | C–O 2.70, O–Sr 2.75 | 1.75 | 0.06 | yes |
| whole | whole | −414.9996 | −389.6757 | −0.567 | C–O 1.15, C–O 1.17 | C–O 2.69, O–Sr 2.75 | 1.74 | 0.06 | yes |
| whole | whole | −414.9976 | −389.6757 | −0.565 | C–O 1.16, C–O 1.17 | C–O 2.66, O–Sr 2.77 | 1.69 | 0.05 | yes |
| whole | whole | −414.9857 | −389.6757 | −0.553 | C–O 1.15, C–O 1.17 | O–Ba 2.98, C–O 3.02 | 2.01 | 0.07 | yes |
| whole | whole | −414.9841 | −389.6757 | −0.551 | C–O 1.15, C–O 1.17 | O–Ba 2.97, C–O 3.06 | 2.04 | 0.07 | yes |
| whole | whole | −414.9704 | −389.6757 | −0.538 | C–O 1.16, C–O 1.16 | C–O 2.71, O–O 2.92 | 1.71 | 0.05 | yes |
| whole | whole | −414.9627 | −389.6757 | −0.530 | C–O 1.15, C–O 1.16 | C–O 2.77, O–O 2.99 | 1.85 | 0.04 | yes |
| whole | whole | −414.9592 | −389.6757 | −0.526 | C–O 1.15, C–O 1.17 | C–O 2.78, O–Ba 2.95 | 2.18 | 0.05 | yes |
| whole | whole | −414.9471 | −389.6757 | −0.514 | C–O 1.15, C–O 1.17 | C–O 2.88, O–Ba 2.95 | 2.40 | 0.08 | yes |
| whole | whole | −414.9384 | −389.6757 | −0.506 | C–O 1.16, C–O 1.17 | C–O 2.75, O–Sr 2.80 | 1.72 | 0.08 | yes |
| whole | whole | −414.9232 | −389.6757 | −0.490 | C–O 1.16, C–O 1.16 | C–O 2.74, O–O 2.92 | 2.02 | 0.05 | yes |
| whole | whole | −414.8729 | −389.6757 | −0.440 | C–O 1.16, C–O 1.16 | C–O 3.02, O–O 3.05 | 2.14 | 0.05 | yes |
| whole | whole | −414.8697 | −389.6757 | −0.437 | C–O 1.16, C–O 1.16 | C–O 2.93, O–O 3.03 | 2.11 | 0.03 | yes |

### CO

| Started | Ended | Energy (eV) | E_slab (eV) | Adsorption energy (eV) | Its bonds (Å) | Closest contacts (Å) | Height (Å) | Face's largest move (Å) | Counts |
| --- | --- | --- | --- | --- | --- | --- | --- | --- | --- |
| whole | whole | −406.0158 | −389.6757 | −0.301 | O–C 1.12 | C–Sr 2.96, O–O 3.60 | 1.96 | 0.04 | yes |
| whole | whole | −406.0150 | −389.6757 | −0.300 | O–C 1.12 | C–O 2.94, O–O 3.52 | 1.84 | 0.05 | yes |
| whole | whole | −405.9866 | −389.6757 | −0.271 | O–C 1.12 | C–O 2.98, O–O 3.44 | 2.60 | 0.08 | yes |
| whole | whole | −405.9636 | −389.6757 | −0.248 | O–C 1.12 | C–O 2.83, O–O 3.19 | 2.08 | 0.04 | yes |
| whole | whole | −405.9436 | −389.6757 | −0.228 | O–C 1.13 | C–O 2.85, O–O 3.17 | 1.88 | 0.03 | yes |
| whole | whole | −405.9119 | −389.6757 | −0.197 | O–C 1.13 | O–Ba 3.13, C–Se 3.57 | 2.21 | 0.04 | yes |
| whole | whole | −405.9115 | −389.6757 | −0.196 | O–C 1.13 | O–Ba 3.13, C–Se 3.62 | 2.25 | 0.04 | yes |
| whole | whole | −405.9014 | −389.6757 | −0.186 | O–C 1.13 | C–O 2.89, O–O 3.08 | 1.86 | 0.03 | yes |
| whole | whole | −405.8948 | −389.6757 | −0.180 | O–C 1.13 | O–O 3.18, C–O 3.43 | 2.27 | 0.06 | yes |
| whole | whole | −405.8789 | −389.6757 | −0.164 | O–C 1.13 | O–Ba 3.18, C–O 3.35 | 1.92 | 0.08 | yes |
| whole | whole | −405.8725 | −389.6757 | −0.157 | O–C 1.12 | C–Pb 3.27, O–O 3.95 | 2.69 | 0.07 | yes |
| whole | whole | −405.8714 | −389.6757 | −0.156 | O–C 1.13 | C–O 3.09, O–O 3.27 | 2.38 | 0.02 | yes |
| whole | whole | −405.8594 | −389.6757 | −0.144 | O–C 1.13 | C–O 3.22, O–Ba 3.24 | 1.88 | 0.06 | yes |
| whole | whole | −405.8436 | −389.6757 | −0.128 | O–C 1.13 | O–Pb 3.40, C–O 3.49 | 2.42 | 0.05 | yes |

### NH₃

| Started | Ended | Energy (eV) | E_slab (eV) | Adsorption energy (eV) | Its bonds (Å) | Closest contacts (Å) | Height (Å) | Face's largest move (Å) | Counts |
| --- | --- | --- | --- | --- | --- | --- | --- | --- | --- |
| whole | whole | −411.1724 | −389.6757 | −0.720 | N–H 1.01, N–H 1.01, N–H 1.02 | H–O 2.15, N–Sr 2.70 | 1.33 | 0.15 | yes |
| whole | whole | −411.1691 | −389.6757 | −0.717 | N–H 1.01, N–H 1.01, N–H 1.02 | H–O 2.27, N–Sr 2.68 | 1.33 | 0.13 | yes |
| whole | whole | −411.1370 | −389.6757 | −0.685 | N–H 1.01, N–H 1.02, N–H 1.02 | H–O 2.25, N–Ba 2.90 | 1.96 | 0.09 | yes |
| whole | whole | −411.1321 | −389.6757 | −0.680 | N–H 1.01, N–H 1.02, N–H 1.02 | H–O 2.34, N–Ba 2.88 | 1.99 | 0.09 | yes |
| whole | whole | −411.1171 | −389.6757 | −0.665 | N–H 1.01, N–H 1.01, N–H 1.02 | H–O 2.17, N–Ba 2.96 | 1.93 | 0.10 | yes |
| whole | whole | −411.1133 | −389.6757 | −0.661 | N–H 1.01, N–H 1.01, N–H 1.02 | H–O 2.25, N–Ba 2.94 | 1.94 | 0.10 | yes |
| whole | whole | −411.0579 | −389.6757 | −0.605 | N–H 1.01, N–H 1.01, N–H 1.01 | H–O 2.65, N–Ba 2.95 | 1.94 | 0.24 | yes |
| whole | whole | −411.0538 | −389.6757 | −0.601 | N–H 1.01, N–H 1.01, N–H 1.01 | H–O 2.37, N–Ba 2.88 | 1.62 | 0.08 | yes |
| whole | whole | −411.0334 | −389.6757 | −0.581 | N–H 1.01, N–H 1.01, N–H 1.01 | H–O 2.30, N–Ba 2.91 | 1.59 | 0.12 | yes |
| whole | whole | −411.0061 | −389.6757 | −0.554 | N–H 1.01, N–H 1.01, N–H 1.02 | H–O 2.14, N–Pb 2.75 | 1.76 | 0.15 | yes |
| whole | whole | −410.9928 | −389.6757 | −0.540 | N–H 1.01, N–H 1.01, N–H 1.01 | H–O 2.89, N–Ba 2.94 | 1.57 | 0.14 | yes |
| whole | whole | −410.9889 | −389.6757 | −0.536 | N–H 1.01, N–H 1.01, N–H 1.01 | H–O 2.41, N–Pb 2.75 | 1.85 | 0.12 | yes |
| whole | whole | −410.9885 | −389.6757 | −0.536 | N–H 1.01, N–H 1.01, N–H 1.01 | H–O 2.19, N–Pb 2.73 | 1.85 | 0.12 | yes |
| whole | whole | −410.7061 | −389.6757 | −0.254 | N–H 1.01, N–H 1.01, N–H 1.01 | H–O 2.22, N–Pb 3.17 | 1.96 | 0.08 | yes |

For the most strongly bound try, H₂O, E = −405.7701 − (−389.6757) − (−15.3019) = −0.792 eV. The whole search took 7 minutes on a machine with 60 CPU cores.

## The check in DFT

These lowest tries are run as they are in r²SCAN+rVV10, with a dipole correction, a 600 eV cutoff and a 2×1×1 mesh. Forces remain, since DFT relaxes nothing here and the held atoms never moved. For the clean slab VASP printed:

```
       N       E                     dE             d eps       ncg     rms          rms(c)
DAV:   1    -0.843242726028E+03   -0.84324E+03   -0.10871E+01  1440   0.162E+01    0.134E+01
DAV:   2    -0.843267195470E+03   -0.24469E-01   -0.11422E+00  1800   0.410E+00    0.688E+00
DAV:   3    -0.843250711860E+03    0.16484E-01   -0.34664E-01  1912   0.235E+00    0.151E+00
DAV:   4    -0.843240516651E+03    0.10195E-01   -0.65496E-02  1736   0.104E+00    0.520E-01
DAV:   5    -0.843239639922E+03    0.87673E-03   -0.25901E-02  1984   0.520E-01    0.451E-01
DAV:   6    -0.843239718834E+03   -0.78912E-04   -0.32989E-03  1792   0.259E-01    0.151E-01
DAV:   7    -0.843239780845E+03   -0.62011E-04   -0.63425E-04  1432   0.974E-02    0.697E-02
DAV:   8    -0.843239790489E+03   -0.96436E-05   -0.81953E-05   864   0.650E-02
   1 F= -.84323979E+03 E0= -.84323979E+03  d E =-.168255E-19

  FREE ENERGIE OF THE ION-ELECTRON SYSTEM (eV)
  ---------------------------------------------------
  free  energy   TOTEN  =      -843.23979049 eV

  energy  without entropy=     -843.23979049  energy(sigma->0) =     -843.23979049

 dipolmoment           0.000000      0.000000     -0.020047 electrons x Angstroem
```

With H₂O:

```
       N       E                     dE             d eps       ncg     rms          rms(c)
DAV:   1    -0.859082961819E+03   -0.85908E+03   -0.10890E+01  1520   0.162E+01    0.133E+01
DAV:   2    -0.859115941496E+03   -0.32980E-01   -0.11154E+00  1872   0.387E+00    0.699E+00
DAV:   3    -0.859100926314E+03    0.15015E-01   -0.32200E-01  1968   0.228E+00    0.140E+00
DAV:   4    -0.859091034932E+03    0.98914E-02   -0.63195E-02  1840   0.102E+00    0.472E-01
DAV:   5    -0.859090440852E+03    0.59408E-03   -0.23479E-02  2016   0.499E-01    0.451E-01
DAV:   6    -0.859090542587E+03   -0.10173E-03   -0.30527E-03  1856   0.257E-01    0.162E-01
DAV:   7    -0.859090572941E+03   -0.30354E-04   -0.67104E-04  1512   0.970E-02    0.766E-02
DAV:   8    -0.859090559395E+03    0.13545E-04   -0.85825E-05   928   0.643E-02
   1 F= -.85909056E+03 E0= -.85909056E+03  d E =-.785455E-20

  FREE ENERGIE OF THE ION-ELECTRON SYSTEM (eV)
  ---------------------------------------------------
  free  energy   TOTEN  =      -859.09055940 eV

  energy  without entropy=     -859.09055940  energy(sigma->0) =     -859.09055940

 dipolmoment           0.000000      0.000000      0.039072 electrons x Angstroem

 POSITION                                       TOTAL-FORCE (eV/Angst)
 -----------------------------------------------------------------------------------
      8.45274      8.38750     17.73117        -0.092440     -0.037227      0.005752
      1.16076      8.21975     18.40506         0.006563     -0.048901      0.057623
      2.80902      5.90454      8.23463        -0.040840     -0.012640      0.001614
      6.89291      0.60968      8.40600         0.002066      0.014802      0.019147
      2.09328     10.37371      8.88828        -0.022008      0.002275     -0.013168
      6.15495      4.65731      8.87968         0.024383      0.017701     -0.024122
      6.51570      7.40022      8.79753         0.004781     -0.009707     -0.019387
      2.06138      1.98208      8.92890        -0.010306      0.021833     -0.022583
      1.05964      4.69017      9.75537         0.022431      0.080340     -0.007138
      5.51954     10.37088      9.73468         0.015575      0.035279      0.000696
      1.23130      7.33176      9.79969        -0.010668     -0.055703      0.003025
      5.19191      1.87911     10.00738         0.021088     -0.038315     -0.018134
      4.90660      6.22282     10.52604        -0.006445     -0.001068      0.003307
      0.38190      0.85782     10.57876         0.012453     -0.014014     -0.002843
      7.81712      3.34234     11.51546         0.179678     -0.142724     -0.138752
      3.71058      9.04619     11.61109         0.062203      0.030256      0.012984
      2.90092      2.16654     12.05350        -0.013434      0.047199      0.054857
      7.26948      7.85938     12.11732        -0.018635      0.073527     -0.003530
      3.05402      4.79500     12.17572         0.056233     -0.016082     -0.012459
      7.62669     10.46979     12.31099        -0.039632     -0.037254     -0.173581
      6.12958      2.09373     13.08050         0.064189      0.017167      0.087920
      1.99414      7.83418     13.19897        -0.026261     -0.034366      0.020636
      2.24586     10.46645     13.28486         0.023933      0.019142      0.044348
      6.44877      4.69934     13.29732         0.037373      0.056803      0.075237
      1.36267      3.51998     13.73920        -0.017671      0.010848      0.009275
      5.90764      9.28132     13.88131        -0.009186      0.003437      0.030598
      4.21691      0.70030     14.79253         0.035906      0.010160     -0.020728
      8.78690      6.47236     14.95142         0.050451      0.041203     -0.039647
      8.61420     10.73579     15.31468        -0.083446     -0.034796     -0.030135
      3.82593      5.25088     15.58923        -0.041483     -0.016987     -0.105327
      8.22547      2.21973     15.66581        -0.017068      0.001257     -0.032860
      3.97310      7.88651     15.66271        -0.057288     -0.013579     -0.053756
      3.04674     10.64983     16.45474         0.009839     -0.042985      0.025106
      7.21492      5.13577     16.59096        -0.032923     -0.038522      0.047923
      7.25989      7.86755     16.60143         0.048193      0.011450      0.057401
      2.97323      2.25709     16.50594         0.060839      0.018473      0.048720
      6.40244      0.82427     16.93817        -0.055335     -0.013158     -0.024451
      2.26867      6.63469     17.22219        -0.010978      0.066656     -0.052160
      0.57746      8.88725     18.02484         0.071923      0.029646      0.022822
      1.18198      6.02649      8.68224         0.050701     -0.032549     -0.003767
      5.24142      0.69336      8.78608        -0.017897      0.035379      0.000192
      6.46477      6.03578      9.80967        -0.020983      0.000349      0.010930
      1.95967      0.59831      9.89898        -0.029877     -0.021301      0.006167
      6.22217      3.49566     12.12142        -0.320995      0.012759     -0.042583
      2.11151      9.19746     12.18210        -0.131355     -0.128917     -0.270975
      2.97543      3.41855     13.18063         0.030513      0.038398      0.094023
      7.51120      9.07796     13.28046         0.088973      0.062109      0.151813
      2.65076      0.93918     15.49097        -0.102930      0.046384     -0.135648
      7.19179      6.50909     15.59754        -0.053847     -0.031255     -0.129074
      8.05947      0.77036     16.58196         0.132221      0.045745      0.074931
      3.88219      6.53643     16.71929         0.130575     -0.009270      0.208104
      3.65794      3.95380      9.75675        -0.009553     -0.017109      0.036785
      4.56047      0.16558     12.32858        -0.024838      0.070091     -0.306687
      8.69073      1.31843     13.07338         0.080284     -0.090973      0.286754
      1.50155      8.73160     15.61450        -0.001859     -0.033029     -0.034795
      3.90116      8.28788      9.03306         0.015341      0.001443      0.037585
      8.17743      9.49080      9.72065         0.016231      0.021592      0.046765
      0.42858      5.72667     12.30579        -0.144038      0.112907     -0.152369
      4.63228      6.87044     13.09547         0.116192     -0.059071      0.204998
      5.56671      3.06734     15.66630        -0.026470      0.020319     -0.010247
      1.15548      4.30395     16.31953         0.002551     -0.018418      0.027479
      8.17145      2.72740      9.18591        -0.023845     -0.012372      0.041910
      5.52209      9.87697     16.21043         0.040850     -0.014638      0.023480
 -----------------------------------------------------------------------------------
    total drift:                                0.060797      0.002919     -0.054444
```

For H₂O alone:

```
  FREE ENERGIE OF THE ION-ELECTRON SYSTEM (eV)
  ---------------------------------------------------
  free  energy   TOTEN  =       -15.06444121 eV

  energy  without entropy=      -15.06444121  energy(sigma->0) =      -15.06444121
```

So E = −859.0906 − (−843.2398) − (−15.0644) = −0.786 eV, against PET-MAD's −0.792. The largest force on the molecule's atoms is 0.10 eV/Å.

With NH₃:

```
       N       E                     dE             d eps       ncg     rms          rms(c)
DAV:   1    -0.864120152893E+03   -0.86412E+03   -0.10961E+01  1528   0.162E+01    0.131E+01
DAV:   2    -0.864154270960E+03   -0.34118E-01   -0.11200E+00  1856   0.391E+00    0.684E+00
DAV:   3    -0.864138942802E+03    0.15328E-01   -0.31607E-01  1968   0.225E+00    0.144E+00
DAV:   4    -0.864129633130E+03    0.93097E-02   -0.62429E-02  1880   0.101E+00    0.464E-01
DAV:   5    -0.864128956748E+03    0.67638E-03   -0.22927E-02  2048   0.496E-01    0.443E-01
DAV:   6    -0.864128991705E+03   -0.34957E-04   -0.30261E-03  1856   0.255E-01    0.163E-01
DAV:   7    -0.864129055691E+03   -0.63986E-04   -0.66397E-04  1480   0.965E-02    0.732E-02
DAV:   8    -0.864129032262E+03    0.23429E-04   -0.93228E-05   928   0.681E-02
   1 F= -.86412903E+03 E0= -.86412903E+03  d E =-.208426E-19

  FREE ENERGIE OF THE ION-ELECTRON SYSTEM (eV)
  ---------------------------------------------------
  free  energy   TOTEN  =      -864.12903226 eV

  energy  without entropy=     -864.12903226  energy(sigma->0) =     -864.12903226

 dipolmoment           0.000000      0.000000     -0.245512 electrons x Angstroem

 POSITION                                       TOTAL-FORCE (eV/Angst)
 -----------------------------------------------------------------------------------
      1.47359      8.29744     18.71254         0.031371     -0.066120      0.041873
      0.77997      9.76047     18.97021        -0.001654      0.079775      0.040012
      8.58895      8.53402     18.27631        -0.051366     -0.015431      0.008498
      0.83014      8.98081     18.33012         0.022123     -0.007284     -0.080945
      2.80902      5.90454      8.23463        -0.037298     -0.013535      0.001229
      6.89291      0.60968      8.40600         0.001373      0.013919      0.018037
      2.09328     10.37371      8.88828        -0.026520     -0.002620     -0.019145
      6.15495      4.65731      8.87968         0.024778      0.021323     -0.021490
      6.51570      7.40022      8.79753         0.007117     -0.012835     -0.016329
      2.06138      1.98208      8.92890        -0.014204      0.032744     -0.031676
      1.05964      4.69017      9.75537         0.026317      0.075758     -0.018017
      5.51954     10.37088      9.73468         0.021682      0.036681      0.002703
      1.23130      7.33176      9.79969        -0.009700     -0.060282     -0.000930
      5.19191      1.87911     10.00738         0.024517     -0.035667     -0.013204
      4.90660      6.22282     10.52604        -0.006949     -0.001872      0.015597
      0.38190      0.85782     10.57876         0.000167     -0.002644     -0.019384
      7.81712      3.34234     11.51546         0.172604     -0.135304     -0.124401
      3.71058      9.04619     11.61109         0.112733     -0.045699     -0.022564
      2.90092      2.16654     12.05350         0.023588      0.041005      0.032499
      7.26948      7.85938     12.11732        -0.010048      0.059251     -0.023704
      3.05402      4.79500     12.17572         0.055601     -0.016723      0.003817
      7.62669     10.46979     12.31099        -0.039568     -0.034474     -0.169165
      6.12958      2.09373     13.08050         0.066655      0.015640      0.102130
      1.99668      7.85901     13.23159        -0.006493     -0.019233      0.004567
      2.25505     10.50030     13.24527         0.008778     -0.001634      0.028026
      6.44769      4.69814     13.29894         0.038738      0.064667      0.085015
      1.37042      3.51179     13.74520        -0.016767      0.027614      0.008010
      5.91615      9.27666     13.88460        -0.009364      0.003015      0.013657
      4.25318      0.68781     14.80559         0.035840      0.008122     -0.002271
      8.83048      6.41690     14.91519         0.056357      0.008804     -0.024157
      8.60829     10.73528     15.33034        -0.075009     -0.024157     -0.041695
      3.86468      5.25401     15.58910        -0.045286     -0.015726     -0.083984
      8.23635      2.22743     15.65114        -0.026465      0.011353     -0.037344
      3.99210      7.89111     15.68930        -0.032456     -0.023127     -0.032587
      3.08867     10.63605     16.47408        -0.002525     -0.021375      0.025416
      7.25154      5.16638     16.61559        -0.040853     -0.046566      0.059132
      7.45036      7.90530     16.56008         0.037894      0.015658      0.072973
      3.00483      2.24995     16.51280         0.058082      0.012982      0.078743
      6.43665      0.84805     16.98955        -0.046505     -0.030057     -0.047505
      2.30687      6.61007     17.24171        -0.017422      0.025964     -0.037554
      1.18198      6.02649      8.68224         0.049679     -0.036485     -0.004681
      5.24142      0.69336      8.78608        -0.017033      0.032653     -0.003368
      6.46477      6.03578      9.80967        -0.016525     -0.002632      0.000067
      1.95967      0.59831      9.89898        -0.022298     -0.024530      0.022130
      6.22217      3.49566     12.12142        -0.311222      0.014242     -0.058776
      2.11151      9.19746     12.18210        -0.137058     -0.030650     -0.081324
      2.98007      3.41687     13.17982         0.031041      0.063208      0.109334
      7.52057      9.07640     13.27707         0.105612      0.046686      0.162901
      2.68640      0.92196     15.50564        -0.134887      0.023360     -0.105231
      7.25460      6.52927     15.60283        -0.066526     -0.055293     -0.143929
      8.08029      0.78884     16.57850         0.110488      0.040365      0.121823
      3.91738      6.52994     16.73059         0.113091      0.015697      0.160969
      3.65794      3.95380      9.75675        -0.014774     -0.019895      0.025792
      4.56047      0.16558     12.32858        -0.067621      0.053036     -0.325431
      8.69073      1.31843     13.07338         0.125755     -0.091791      0.223904
      1.45652      8.68766     15.71806        -0.055661     -0.016244     -0.017395
      3.90116      8.28788      9.03306         0.008250      0.009004      0.044051
      8.17743      9.49080      9.72065         0.031336      0.024716      0.031377
      0.42858      5.72667     12.30579        -0.095753      0.109238     -0.186757
      4.63228      6.87044     13.09547         0.095538     -0.029707      0.227252
      5.58952      3.08370     15.66650        -0.028053      0.005946     -0.037982
      1.18861      4.30409     16.31975        -0.019486     -0.037497     -0.013849
      8.17145      2.72740      9.18591        -0.009662     -0.023868      0.045881
      5.57058      9.85825     16.19189         0.015910      0.008535      0.029359
 -----------------------------------------------------------------------------------
    total drift:                               -0.009064      0.021240      0.025989
```

For NH₃ alone:

```
  FREE ENERGIE OF THE ION-ELECTRON SYSTEM (eV)
  ---------------------------------------------------
  free  energy   TOTEN  =       -20.19720939 eV

  energy  without entropy=      -20.19720939  energy(sigma->0) =      -20.19720939
```

So E = −864.1290 − (−843.2398) − (−20.1972) = −0.692 eV, against PET-MAD's −0.720. The largest force on the molecule's atoms is 0.09 eV/Å.

With CO₂:

```
       N       E                     dE             d eps       ncg     rms          rms(c)
DAV:   1    -0.868879843625E+03   -0.86888E+03   -0.11180E+01  1520   0.164E+01    0.132E+01
DAV:   2    -0.868900698492E+03   -0.20855E-01   -0.11675E+00  1888   0.409E+00    0.689E+00
DAV:   3    -0.868886123747E+03    0.14575E-01   -0.33727E-01  2000   0.226E+00    0.147E+00
DAV:   4    -0.868876078600E+03    0.10045E-01   -0.65027E-02  1896   0.104E+00    0.481E-01
DAV:   5    -0.868875394845E+03    0.68375E-03   -0.22933E-02  2040   0.490E-01    0.419E-01
DAV:   6    -0.868875341988E+03    0.52858E-04   -0.28497E-03  1864   0.245E-01    0.146E-01
DAV:   7    -0.868875389401E+03   -0.47414E-04   -0.62687E-04  1504   0.915E-02
   1 F= -.86887539E+03 E0= -.86887539E+03  d E =-.352982-139

  FREE ENERGIE OF THE ION-ELECTRON SYSTEM (eV)
  ---------------------------------------------------
  free  energy   TOTEN  =      -868.87538940 eV

  energy  without entropy=     -868.87538940  energy(sigma->0) =     -868.87538940

 dipolmoment           0.000000      0.000000     -0.068333 electrons x Angstroem

 POSITION                                       TOTAL-FORCE (eV/Angst)
 -----------------------------------------------------------------------------------
      7.07922      3.73109     18.84711         0.051785     -0.005782     -0.088873
      2.80902      5.90454      8.23463        -0.034010     -0.009405     -0.000711
      6.89291      0.60968      8.40600         0.000111      0.012761      0.018106
      2.09328     10.37371      8.88828        -0.025989     -0.004907     -0.014028
      6.15495      4.65731      8.87968         0.024628      0.017835     -0.024994
      6.51570      7.40022      8.79753         0.004691     -0.003904     -0.019619
      2.06138      1.98208      8.92890        -0.013221      0.025529     -0.026410
      1.05964      4.69017      9.75537         0.028755      0.071847     -0.040158
      5.51954     10.37088      9.73468         0.017876      0.030620      0.012729
      1.23130      7.33176      9.79969        -0.005157     -0.046798      0.000777
      5.19191      1.87911     10.00738         0.022960     -0.044583     -0.017510
      4.90660      6.22282     10.52604        -0.010881      0.003464      0.005887
      0.38190      0.85782     10.57876         0.000481     -0.008512     -0.010712
      7.81712      3.34234     11.51546         0.178867     -0.148780     -0.114296
      3.71058      9.04619     11.61109         0.078690     -0.014136      0.032652
      2.90092      2.16654     12.05350         0.027613      0.050042      0.078354
      7.26948      7.85938     12.11732         0.003953      0.066991     -0.020165
      3.05402      4.79500     12.17572         0.051137     -0.054747      0.051031
      7.62669     10.46979     12.31099        -0.014247     -0.020061     -0.158125
      6.12958      2.09373     13.08050         0.048942     -0.013053      0.142196
      1.99823      7.86073     13.23533        -0.006906     -0.025677      0.040712
      2.23834     10.49746     13.24617         0.036927      0.029753      0.068333
      6.44384      4.70196     13.29330         0.030753      0.078381      0.131977
      1.37054      3.50909     13.75007        -0.031384      0.004333      0.046925
      5.91860      9.27784     13.88092        -0.020099      0.016541      0.083349
      4.23281      0.63869     14.81487        -0.002570      0.027892      0.040236
      8.85945      6.36664     14.87305         0.053018     -0.014092      0.004413
      8.58200     10.70981     15.37718        -0.067002      0.017459     -0.020605
      3.86001      5.26081     15.61162        -0.042177     -0.045305     -0.073219
      8.23747      2.21607     15.65461        -0.038452      0.035228     -0.032672
      4.03018      7.89611     15.65289        -0.030794     -0.018856     -0.006137
      3.04995     10.58739     16.47064         0.005212     -0.012337      0.029172
      7.24944      5.19005     16.58874        -0.024961     -0.120331      0.138402
      7.62516      7.92185     16.53958        -0.019807      0.049255      0.073994
      2.99175      2.20412     16.51586         0.053761      0.064436      0.097514
      6.41833      0.88850     17.00405        -0.056500     -0.031680     -0.027286
      2.27431      6.68972     17.16708        -0.001736     -0.011266     -0.006064
      5.92430      3.76646     18.79001        -0.290849      0.007384      0.002350
      8.23607      3.65798     18.92158         0.245840     -0.024243      0.039231
      1.18198      6.02649      8.68224         0.047403     -0.046864      0.003554
      5.24142      0.69336      8.78608        -0.016885      0.041930     -0.003750
      6.46477      6.03578      9.80967        -0.017588     -0.005844      0.007105
      1.95967      0.59831      9.89898        -0.024074     -0.013120      0.016287
      6.22217      3.49566     12.12142        -0.343097      0.028733     -0.113487
      2.11151      9.19746     12.18210        -0.170761     -0.065780     -0.217802
      2.97580      3.41707     13.18347         0.035233      0.043107      0.026980
      7.51948      9.07647     13.27739         0.091127      0.048764      0.099595
      2.66034      0.88355     15.51079        -0.084781     -0.015268     -0.170531
      7.30727      6.56135     15.59314        -0.039826      0.045196     -0.136528
      8.06191      0.79393     16.60088         0.142303      0.007301      0.088202
      3.90151      6.56120     16.72622         0.066224      0.033105      0.137874
      3.65794      3.95380      9.75675        -0.016278     -0.015296      0.037637
      4.56047      0.16558     12.32858        -0.050133      0.060922     -0.330529
      8.69073      1.31843     13.07338         0.096815     -0.041266      0.229878
      1.43535      8.62880     15.66395        -0.034106     -0.001564     -0.063105
      3.90116      8.28788      9.03306         0.010934     -0.001749      0.032916
      8.17743      9.49080      9.72065         0.026474      0.019929      0.027025
      0.42858      5.72667     12.30579        -0.091547      0.032953     -0.259038
      4.63228      6.87044     13.09547         0.144196     -0.053703      0.214070
      5.55170      3.08877     15.66257        -0.002263     -0.004136     -0.055141
      1.20168      4.28979     16.37277        -0.029493     -0.022297     -0.043047
      8.17145      2.72740      9.18591        -0.013462     -0.012347      0.048414
      5.57285      9.86178     16.20205         0.044326      0.006001     -0.013338
 -----------------------------------------------------------------------------------
    total drift:                                0.037505     -0.008617     -0.013688
```

For CO₂ alone:

```
  FREE ENERGIE OF THE ION-ELECTRON SYSTEM (eV)
  ---------------------------------------------------
  free  energy   TOTEN  =       -25.19075556 eV

  energy  without entropy=      -25.19075556  energy(sigma->0) =      -25.19075556
```

So E = −868.8754 − (−843.2398) − (−25.1908) = −0.445 eV, against PET-MAD's −0.581. The largest force on the molecule's atoms is 0.29 eV/Å.

## Result

| Molecule | PET-MAD (eV) | DFT at that geometry, where checked (eV) | Closest contacts (Å) |
| --- | --- | --- | --- |
| H₂O | −0.79 | −0.79 | H–O 1.72, O–Sr 2.59 |
| NH₃ | −0.72 | −0.69 | H–O 2.15, N–Sr 2.70 |
| CO₂ | −0.58 | −0.44 | C–O 2.69, O–O 2.94 |
| CO | −0.30 |  | C–Sr 2.96, O–O 3.60 |
| H₂O, split | 0.50 |  | H–O 0.99, O–Pb 2.34 |

DFT differs from PET-MAD by +0.01, +0.03 and +0.14 eV. The largest in size, 0.14 eV, is taken as PET-MAD's error bar for the molecules that were checked.

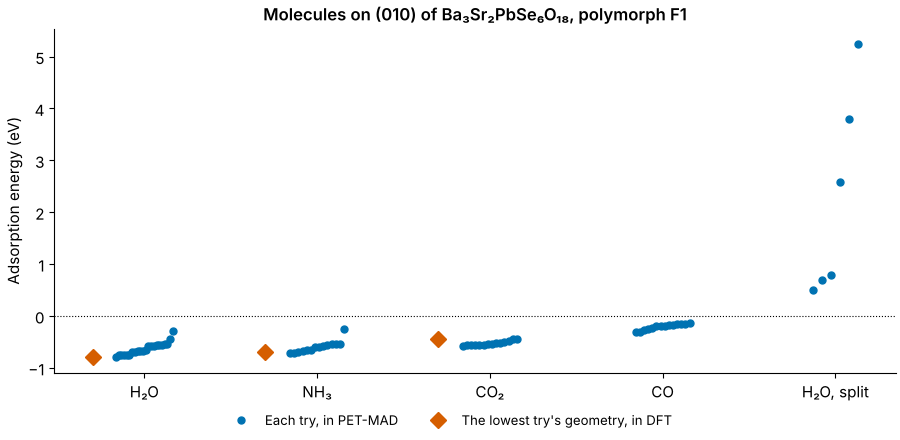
The adsorption energy at the end of each try that counts. Below zero the molecule is bound.

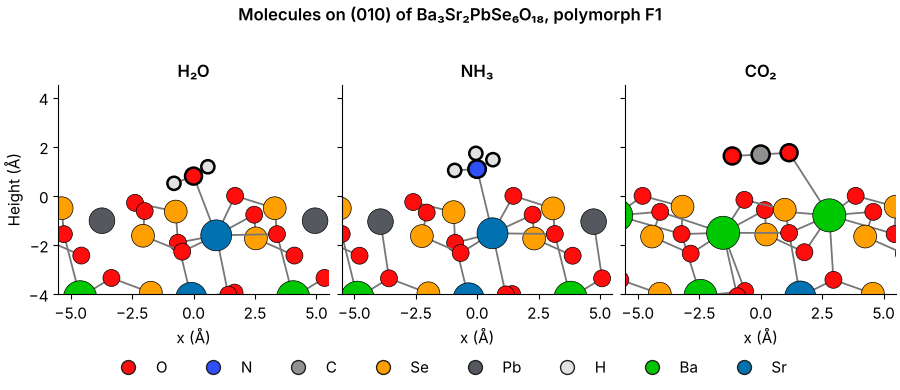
The geometries of the most strongly bound molecules in PET-MAD, seen along y, with a slice of the slab 7.2 Å deep. The molecule's atoms have heavy outlines and are drawn in front, and heights are from the face's outermost atom, which can lie outside the slice.

## Limits

These are static energies at 0 K for one molecule in each cell, with no zero-point energy or entropy. No barrier to splitting was calculated, and a search from random starts can miss the lowest site. Molecules with a spin, such as O₂, were left out, as PET-MAD has none. CO₂ was only started straight, and its lowest try stayed nearly so. Bent and bonded to the face, it might bind far more strongly. Under H₂O, split, an atom of the face moves 1.0 Å. Spin–orbit coupling is left out, though it is strong in Pb.
